# Thermal conductivity of the lattice: VCo5F20, polymorph S9

The DFT runs are in VASP (r²SCAN+rVV10).

The nominal charges in VCo5F20 are V +5, Co +3 and F -1.

The phonons here are calculated in the learned interatomic potential that was used for the structure search.

Phonons carry heat in two ways. Each mode travels as a particle until it is scattered, which gives κ = Σ c·v·v·τ/V from its heat capacity c, group velocity v and lifetime τ. Where branches lie closer together than their widths, heat also passes between them like a wave. That second part, the coherence, comes from the terms of the Green–Kubo formula that join two different branches at one wave vector, each weighted by a Lorentzian of their difference in frequency with the sum of their widths. It is negligible in simple crystals, but its share grows with temperature, and it can dominate in large or soft cells. Both need the modes' widths, and so the cubic part of the energy.

## Polymorph S9

The structure (26 atoms in the primitive cell) is at rest in the potential, and its harmonic constants come from a supercell of 2990 atoms.

### How anharmonic it is

Six supercells were drawn at each temperature from the harmonic phonons' own distribution of displacements, with zero-point motion and without modes under 0.3 THz. The measure is the rms of the force that the harmonic constants miss, over the rms of the whole force. The test's supercell is smaller than the phonons', and has harmonic constants of its own. Perturbation theory is taken here to be rough where that passes 0.4.

| T (K) | All atoms | F | V | Co |
| --- | --- | --- | --- | --- |
| 100 | 0.219 | 0.224 | 0.180 | 0.229 |
| 300 | 0.337 | 0.348 | 0.268 | 0.348 |
| 600 | 0.432 | 0.433 | 0.370 | 0.452 |

### Third-order force constants

Each atom of the primitive cell was moved by ±0.03 Å along each axis, together with each atom within 4.82 Å of it, in a supercell of 208 atoms. That took 37,080 supercells. From the force F on a third atom, Φ = −[F(+,+) − F(+,−) − F(−,+) + F(−,−)]/(4h²), where h is the step. The constants were kept for the 19,034 ordered sets of three atoms, the first in the primitive cell, that all lie within that range of one another. They should not depend on the order of the three, and averaging over the orders changed them by 0.32%. They should also sum to zero over any one atom, since moving the whole crystal costs nothing. The cut-off breaks that rule slightly, and restoring it changed them by 1.92%.

### Widths

A mode decays into two others, or merges with one, at a rate given by the golden rule, and its width is that rate over 2π. The sum runs over a mesh of 192 wave vectors, of which 98 are distinct, with tetrahedra for the conservation of energy. Natural isotopes add a width that doesn't depend on temperature. Widths here are full widths in THz, and a lifetime is τ = 1/(2π × width). These are the optical modes at Γ. The rule fails for a mode that is wider than its frequency, and overstates the isotopes' width in a flat branch. No separate long-range electric term is added to the phonons, so the splitting of longitudinal from transverse optical modes is missing at Γ and rough near it.

| Mode | THz | Width at 100 K | 300 K | 600 K | From isotopes | Lifetime at 300 K (ps) |
| --- | --- | --- | --- | --- | --- | --- |
| 4 | 1.70 | 0.0061 | 0.0273 | 0.0579 | 0.0000 | 5.82 |
| 5 | 1.77 | 0.0085 | 0.0380 | 0.0805 | 0.0000 | 4.18 |
| 6 | 2.00 | 0.0080 | 0.0354 | 0.0749 | 0.0000 | 4.50 |
| 7 | 2.39 | 0.0117 | 0.0531 | 0.1125 | 0.0000 | 2.99 |
| 8 | 2.72 | 0.0218 | 0.1021 | 0.2181 | 0.0000 | 1.56 |
| 9 | 2.97 | 0.0164 | 0.0724 | 0.1524 | 0.0000 | 2.20 |
| 10 | 3.35 | 0.0247 | 0.1186 | 0.2534 | 0.0000 | 1.34 |
| 11 | 3.46 | 0.0274 | 0.1322 | 0.2825 | 0.0000 | 1.20 |
| 12 | 3.54 | 0.0202 | 0.1052 | 0.2272 | 0.0000 | 1.51 |
| 13 | 3.75 | 0.0698 | 0.3392 | 0.7301 | 0.0000 | 0.469 |
| 14 | 3.94 | 0.0348 | 0.1782 | 0.3851 | 0.0000 | 0.893 |
| 15 | 4.05 | 0.0238 | 0.1207 | 0.2605 | 0.0000 | 1.32 |
| 16 | 4.21 | 0.0276 | 0.1325 | 0.2843 | 0.0000 | 1.20 |
| 17 | 4.39 | 0.0411 | 0.1721 | 0.3631 | 0.0000 | 0.925 |
| 18 | 4.56 | 0.0271 | 0.1329 | 0.2858 | 0.0000 | 1.20 |
| 19 | 4.70 | 0.0399 | 0.1878 | 0.4039 | 0.0000 | 0.847 |
| 20 | 4.80 | 0.0458 | 0.2104 | 0.4501 | 0.0000 | 0.756 |
| 21 | 4.94 | 0.0848 | 0.3786 | 0.8071 | 0.0000 | 0.420 |
| 22 | 5.14 | 0.0358 | 0.1711 | 0.3677 | 0.0000 | 0.930 |
| 23 | 5.28 | 0.0365 | 0.1597 | 0.3391 | 0.0000 | 0.996 |
| 24 | 5.34 | 0.0727 | 0.3060 | 0.6484 | 0.0000 | 0.520 |
| 25 | 5.60 | 0.0323 | 0.1380 | 0.2932 | 0.0000 | 1.15 |
| 26 | 5.65 | 0.0346 | 0.1530 | 0.3252 | 0.0000 | 1.04 |
| 27 | 5.72 | 0.0747 | 0.2878 | 0.6017 | 0.0000 | 0.553 |
| 28 | 6.03 | 0.0462 | 0.2009 | 0.4299 | 0.0000 | 0.792 |
| 29 | 6.32 | 0.0544 | 0.2107 | 0.4435 | 0.0000 | 0.755 |
| 30 | 6.45 | 0.0402 | 0.1777 | 0.3817 | 0.0000 | 0.896 |
| 31 | 6.68 | 0.0485 | 0.2087 | 0.4482 | 0.0000 | 0.763 |
| 32 | 6.77 | 0.1166 | 0.4286 | 0.8966 | 0.0000 | 0.371 |
| 33 | 6.89 | 0.0706 | 0.2838 | 0.6034 | 0.0000 | 0.561 |
| 34 | 7.05 | 0.0962 | 0.3445 | 0.7195 | 0.0000 | 0.462 |
| 35 | 7.09 | 0.2149 | 0.8013 | 1.6785 | 0.0000 | 0.199 |
| 36 | 7.28 | 0.0743 | 0.2488 | 0.5140 | 0.0000 | 0.640 |
| 37 | 7.55 | 0.1557 | 0.5478 | 1.1378 | 0.0000 | 0.291 |
| 38 | 7.81 | 0.1707 | 0.5490 | 1.1272 | 0.0000 | 0.290 |
| 39 | 7.96 | 0.2186 | 0.7373 | 1.5240 | 0.0000 | 0.216 |
| 40 | 8.20 | 0.0936 | 0.3161 | 0.6551 | 0.0000 | 0.504 |
| 41 | 8.26 | 0.1155 | 0.3874 | 0.8078 | 0.0000 | 0.411 |
| 42 | 8.45 | 0.1234 | 0.3987 | 0.8217 | 0.0000 | 0.399 |
| 43 | 8.64 | 0.1650 | 0.5530 | 1.1478 | 0.0000 | 0.288 |
| 44 | 8.76 | 0.1400 | 0.4253 | 0.8688 | 0.0000 | 0.374 |
| 45 | 9.30 | 0.1311 | 0.4252 | 0.8838 | 0.0000 | 0.374 |
| 46 | 9.46 | 0.0813 | 0.2441 | 0.5024 | 0.0000 | 0.652 |
| 47 | 9.55 | 0.0955 | 0.2905 | 0.5945 | 0.0000 | 0.548 |
| 48 | 9.73 | 0.1720 | 0.5027 | 1.0211 | 0.0000 | 0.317 |
| 49 | 9.87 | 0.0929 | 0.2704 | 0.5529 | 0.0000 | 0.589 |
| 50 | 10.00 | 0.1287 | 0.3610 | 0.7290 | 0.0000 | 0.441 |
| 51 | 10.09 | 0.2085 | 0.5449 | 1.0852 | 0.0000 | 0.292 |
| 52 | 10.32 | 0.1626 | 0.4575 | 0.9277 | 0.0000 | 0.348 |
| 53 | 10.66 | 0.3308 | 0.9300 | 1.8823 | 0.0000 | 0.171 |
| 54 | 11.01 | 0.4621 | 1.1375 | 2.2475 | 0.0000 | 0.140 |
| 55 | 11.15 | 0.5034 | 1.1917 | 2.3288 | 0.0000 | 0.134 |
| 56 | 11.47 | 0.2935 | 0.7905 | 1.5892 | 0.0000 | 0.201 |
| 57 | 11.57 | 0.3026 | 0.7669 | 1.5244 | 0.0000 | 0.208 |
| 58 | 11.75 | 0.4787 | 1.2330 | 2.4471 | 0.0000 | 0.129 |
| 59 | 11.85 | 0.2432 | 0.6437 | 1.2873 | 0.0000 | 0.247 |
| 60 | 12.45 | 0.2690 | 0.6867 | 1.3629 | 0.0000 | 0.232 |
| 61 | 13.27 | 0.5033 | 1.1237 | 2.1761 | 0.0000 | 0.142 |
| 62 | 14.17 | 0.2781 | 0.6364 | 1.2435 | 0.0000 | 0.250 |
| 63 | 14.67 | 0.5274 | 1.1120 | 2.1193 | 0.0000 | 0.143 |
| 64 | 14.72 | 0.5770 | 1.1660 | 2.2069 | 0.0000 | 0.136 |
| 65 | 15.01 | 0.5378 | 1.1032 | 2.0950 | 0.0000 | 0.144 |
| 66 | 15.10 | 0.2206 | 0.4614 | 0.8821 | 0.0000 | 0.345 |
| 67 | 15.70 | 0.4176 | 0.8490 | 1.6081 | 0.0000 | 0.187 |
| 68 | 16.30 | 0.4142 | 0.7966 | 1.4955 | 0.0000 | 0.200 |
| 69 | 16.50 | 0.2654 | 0.5005 | 0.9328 | 0.0000 | 0.318 |
| 70 | 16.79 | 0.5837 | 1.0689 | 1.9797 | 0.0000 | 0.149 |
| 71 | 18.11 | 0.4281 | 0.7779 | 1.4327 | 0.0000 | 0.205 |
| 72 | 18.71 | 0.3611 | 0.6325 | 1.1535 | 0.0000 | 0.252 |
| 73 | 19.19 | 0.3959 | 0.6817 | 1.2365 | 0.0000 | 0.233 |
| 74 | 21.13 | 0.1310 | 0.2165 | 0.3873 | 0.0000 | 0.735 |
| 75 | 21.43 | 0.0541 | 0.0903 | 0.1615 | 0.0000 | 1.76 |
| 76 | 21.98 | 0.0522 | 0.0800 | 0.1400 | 0.0000 | 1.99 |
| 77 | 23.58 | 0.0684 | 0.1041 | 0.1803 | 0.0000 | 1.53 |
| 78 | 24.05 | 0.0325 | 0.0501 | 0.0870 | 0.0000 | 3.18 |

Over the whole mesh at 300 K, with the branches numbered by frequency and the means weighted by heat capacity:

| Branch | Mean THz | Heat capacity (kJ/(m³ K)) | Mean speed (km/s) | Mean width (THz) | Particle conductivity (mW/(m K)) |
| --- | --- | --- | --- | --- | --- |
| 1 | 1.54 | 44.5 | 1.114 | 0.0466 | 212.3 |
| 2 | 1.77 | 44.5 | 1.310 | 0.0515 | 248.8 |
| 3 | 2.04 | 44.4 | 1.174 | 0.0634 | 180.8 |
| 4 | 2.27 | 44.5 | 1.098 | 0.0872 | 61.5 |
| 5 | 2.52 | 44.4 | 1.090 | 0.0799 | 74.0 |
| 6 | 2.75 | 44.3 | 0.935 | 0.0916 | 39.3 |
| 7 | 2.91 | 44.2 | 0.770 | 0.1011 | 24.7 |
| 8 | 3.07 | 44.1 | 0.668 | 0.1154 | 15.0 |
| 9 | 3.23 | 44.0 | 0.625 | 0.1165 | 12.2 |
| 10 | 3.42 | 43.9 | 0.563 | 0.1273 | 8.3 |
| 11 | 3.58 | 43.8 | 0.505 | 0.1325 | 7.0 |
| 12 | 3.72 | 43.7 | 0.468 | 0.1574 | 4.5 |
| 13 | 3.85 | 43.6 | 0.421 | 0.1697 | 3.3 |
| 14 | 4.02 | 43.5 | 0.384 | 0.1559 | 2.8 |
| 15 | 4.15 | 43.4 | 0.412 | 0.1562 | 3.3 |
| 16 | 4.27 | 43.3 | 0.415 | 0.1520 | 3.1 |
| 17 | 4.41 | 43.2 | 0.449 | 0.1623 | 3.6 |
| 18 | 4.55 | 43.1 | 0.398 | 0.1654 | 2.9 |
| 19 | 4.69 | 42.9 | 0.451 | 0.2191 | 2.8 |
| 20 | 4.81 | 42.8 | 0.398 | 0.2108 | 2.2 |
| 21 | 4.93 | 42.7 | 0.364 | 0.2230 | 2.0 |
| 22 | 5.09 | 42.6 | 0.402 | 0.1977 | 2.4 |
| 23 | 5.23 | 42.5 | 0.343 | 0.1863 | 1.8 |
| 24 | 5.36 | 42.3 | 0.325 | 0.2051 | 1.5 |
| 25 | 5.54 | 42.2 | 0.419 | 0.2395 | 2.3 |
| 26 | 5.68 | 42.0 | 0.418 | 0.2061 | 2.4 |
| 27 | 5.81 | 41.9 | 0.470 | 0.2172 | 2.8 |
| 28 | 6.01 | 41.7 | 0.477 | 0.2401 | 2.5 |
| 29 | 6.20 | 41.5 | 0.436 | 0.2851 | 1.8 |
| 30 | 6.35 | 41.3 | 0.539 | 0.2694 | 3.0 |
| 31 | 6.53 | 41.1 | 0.574 | 0.3076 | 3.0 |
| 32 | 6.71 | 40.9 | 0.524 | 0.3599 | 2.4 |
| 33 | 6.87 | 40.7 | 0.366 | 0.3662 | 1.0 |
| 34 | 7.04 | 40.5 | 0.388 | 0.3227 | 1.3 |
| 35 | 7.25 | 40.3 | 0.446 | 0.4241 | 1.4 |
| 36 | 7.40 | 40.1 | 0.534 | 0.4000 | 2.1 |
| 37 | 7.58 | 39.9 | 0.484 | 0.4038 | 1.8 |
| 38 | 7.77 | 39.6 | 0.472 | 0.6312 | 1.0 |
| 39 | 7.94 | 39.4 | 0.506 | 0.4569 | 1.5 |
| 40 | 8.13 | 39.2 | 0.526 | 0.4397 | 1.9 |
| 41 | 8.38 | 38.8 | 0.705 | 0.4843 | 2.5 |
| 42 | 8.59 | 38.5 | 0.705 | 0.4597 | 2.7 |
| 43 | 8.80 | 38.3 | 0.697 | 0.5323 | 2.4 |
| 44 | 9.05 | 37.9 | 0.645 | 0.4755 | 2.2 |
| 45 | 9.25 | 37.6 | 0.456 | 0.4798 | 1.1 |
| 46 | 9.41 | 37.4 | 0.439 | 0.4088 | 1.3 |
| 47 | 9.56 | 37.2 | 0.468 | 0.3875 | 1.4 |
| 48 | 9.79 | 36.8 | 0.417 | 0.4569 | 1.2 |
| 49 | 9.94 | 36.6 | 0.380 | 0.3990 | 0.8 |
| 50 | 10.07 | 36.4 | 0.331 | 0.4289 | 0.6 |
| 51 | 10.21 | 36.2 | 0.464 | 0.4909 | 1.2 |
| 52 | 10.44 | 35.9 | 0.606 | 0.4696 | 2.5 |
| 53 | 10.68 | 35.5 | 0.762 | 0.6466 | 2.5 |
| 54 | 10.88 | 35.2 | 0.853 | 0.7548 | 3.1 |
| 55 | 11.14 | 34.8 | 0.815 | 0.7690 | 2.9 |
| 56 | 11.39 | 34.4 | 0.894 | 0.8445 | 2.3 |
| 57 | 11.64 | 34.0 | 0.911 | 1.0004 | 2.3 |
| 58 | 11.85 | 33.6 | 0.879 | 0.9458 | 2.3 |
| 59 | 12.13 | 33.2 | 0.888 | 0.9357 | 2.0 |
| 60 | 12.44 | 32.7 | 1.121 | 0.8917 | 3.2 |
| 61 | 12.99 | 31.8 | 1.744 | 1.2056 | 5.3 |
| 62 | 13.83 | 30.4 | 0.881 | 1.2894 | 1.6 |
| 63 | 14.49 | 29.3 | 0.534 | 1.0059 | 0.7 |
| 64 | 14.79 | 28.8 | 0.370 | 1.1271 | 0.3 |
| 65 | 15.13 | 28.2 | 0.362 | 0.6354 | 0.4 |
| 66 | 15.43 | 27.7 | 0.668 | 0.8722 | 1.1 |
| 67 | 15.84 | 27.0 | 0.848 | 0.7924 | 1.7 |
| 68 | 16.30 | 26.3 | 0.548 | 0.6986 | 0.9 |
| 69 | 16.94 | 25.2 | 1.206 | 0.7993 | 3.0 |
| 70 | 17.39 | 24.5 | 1.128 | 0.8474 | 2.4 |
| 71 | 18.09 | 23.4 | 0.951 | 0.8412 | 1.6 |
| 72 | 18.57 | 22.6 | 0.885 | 0.7293 | 1.5 |
| 73 | 19.06 | 21.9 | 0.441 | 0.7143 | 0.4 |
| 74 | 21.12 | 18.8 | 0.029 | 0.2048 | 0.0 |
| 75 | 21.30 | 18.5 | 0.137 | 0.1145 | 0.2 |
| 76 | 22.06 | 17.4 | 0.241 | 0.0884 | 0.8 |
| 77 | 23.80 | 15.1 | 0.662 | 0.0952 | 5.3 |
| 78 | 24.67 | 14.1 | 0.958 | 0.0652 | 15.0 |

The heat capacity comes to 2.85 MJ/(m³ K), and the last column to 1.03 W/(m K). The mean mode moves at 0.62 km/s and has a width of 0.40 THz, against a mean spacing between branches of 25.22/78 = 0.32 THz. Weighted by the particle conductivity, the median speed is 2.11 km/s, the median lifetime 5.1 ps and the median mean free path 10 nm.

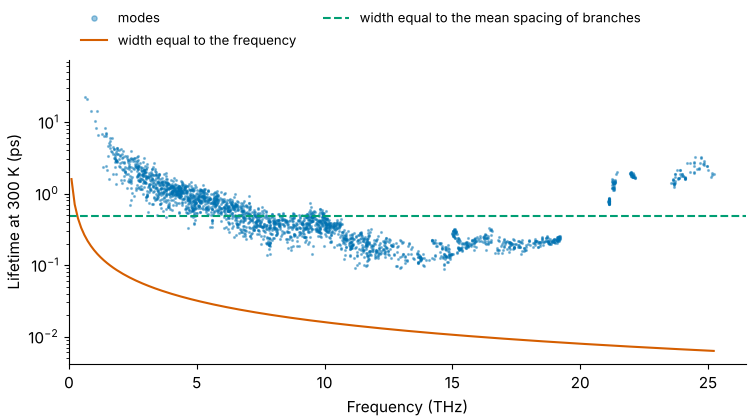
The lifetimes at 300 K of 2,500 modes of S9, picked at random from the mesh's distinct wave vectors. Modes below the dashed line overlap their neighbours, as do some above it where branches crowd. Below the solid line a mode would hardly oscillate, and none of those drawn lies there.

### The conductivity

Conductivities are in W/(m K). x, y and z are the Cartesian axes in which the conventional cell's unit vectors are a = (1.000, 0.000, 0.000), b = (0.009, 1.000, 0.000), c = (0.007, 0.180, 0.984).

| T (K) | xx | yy | zz | yz | xz | xy | Mean as particles | Mean between branches | Mean in total | Width ÷ frequency, capped at 100%, mean by heat capacity |
| --- | --- | --- | --- | --- | --- | --- | --- | --- | --- | --- |
| 50 | 15.525 | 14.908 | 7.781 | −1.899 | −0.320 | 0.457 | 12.719 | 0.019 | 12.738 | 0.3% |
| 100 | 4.920 | 4.810 | 2.548 | −0.576 | −0.053 | 0.139 | 3.942 | 0.151 | 4.093 | 1.1% |
| 150 | 3.053 | 3.004 | 1.651 | −0.344 | 0.000 | 0.043 | 2.262 | 0.307 | 2.569 | 2.1% |
| 200 | 2.378 | 2.354 | 1.352 | −0.257 | 0.026 | −0.008 | 1.601 | 0.427 | 2.028 | 3.0% |
| 300 | 1.840 | 1.844 | 1.149 | −0.187 | 0.053 | −0.063 | 1.035 | 0.576 | 1.611 | 4.7% |
| 400 | 1.603 | 1.621 | 1.080 | −0.157 | 0.065 | −0.086 | 0.776 | 0.659 | 1.435 | 6.3% |
| 500 | 1.464 | 1.488 | 1.049 | −0.139 | 0.072 | −0.097 | 0.624 | 0.710 | 1.334 | 8.0% |
| 600 | 1.371 | 1.396 | 1.032 | −0.127 | 0.075 | −0.101 | 0.522 | 0.745 | 1.266 | 9.6% |
| 750 | 1.276 | 1.302 | 1.018 | −0.114 | 0.078 | −0.102 | 0.419 | 0.779 | 1.199 | 11.9% |
| 900 | 1.211 | 1.237 | 1.011 | −0.104 | 0.079 | −0.101 | 0.351 | 0.802 | 1.153 | 14.3% |

At 300 K the principal values are 1.10, 1.79 and 1.94, and the terms between branches give 36% of the mean. From 300 to 600 K the mean goes as T to the power −0.35, where particles with a classical heat capacity would give −1. The value at 50 K hangs on few modes, and is the least sure.

With the heat capacity C, the mean conductivity gives the diffusivity κ/C, which sets how fast a change of temperature spreads, and the effusivity √(κC), which sets how much heat a surface takes up.

| T (K) | κ (W/(m K)) | C (MJ/(m³ K)) | Diffusivity (mm²/s) | Effusivity (W √s/(m² K)) |
| --- | --- | --- | --- | --- |
| 100 | 4.09 | 1.34 | 3.06 | 2340 |
| 300 | 1.61 | 2.85 | 0.565 | 2140 |
| 600 | 1.27 | 3.31 | 0.383 | 2050 |

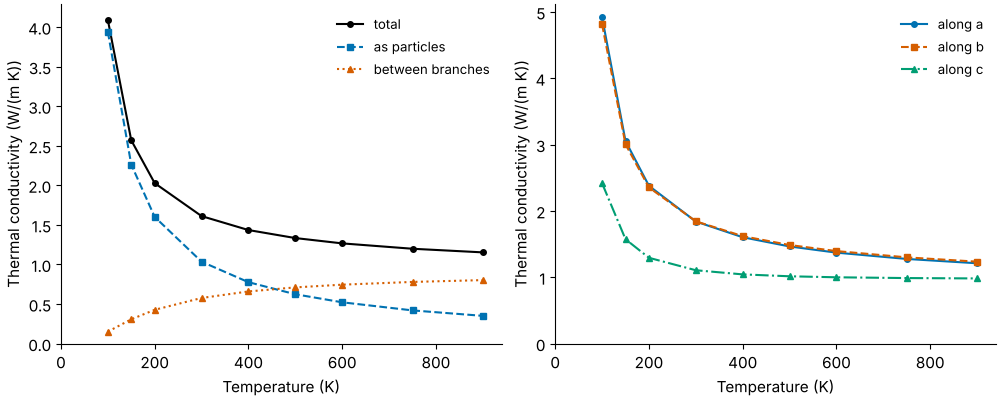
The lattice's thermal conductivity of S9, from the first run (on a mesh, with Lorentzian lines), as the mean over directions with its two parts (left), and in total along the conventional cell's axes (right).

### Which phonons carry it

| Frequency (THz) | Particle conductivity at 300 K (mW/(m K)) |
| --- | --- |
| 0.00 to 1.26 | 390.8 |
| 1.26 to 2.52 | 385.0 |
| 2.52 to 3.79 | 112.1 |
| 3.79 to 5.05 | 26.9 |
| 5.05 to 6.31 | 17.8 |
| 6.31 to 7.57 | 14.5 |
| 7.57 to 8.83 | 12.2 |
| 8.83 to 10.10 | 9.1 |
| 10.10 to 11.36 | 13.0 |
| 11.36 to 12.62 | 10.9 |
| 12.62 to 13.88 | 6.5 |
| 13.88 to 15.14 | 2.2 |
| 15.14 to 16.41 | 3.7 |
| 16.41 to 17.67 | 5.5 |
| 17.67 to 18.93 | 3.2 |
| 18.93 to 20.19 | 0.3 |
| 20.19 to 21.45 | 0.2 |
| 21.45 to 22.72 | 0.8 |
| 22.72 to 23.98 | 4.4 |
| 23.98 to 25.24 | 15.9 |

| Mean free path up to (nm) | Share of the particle conductivity |
| --- | --- |
| 0.12 | 0.4% |
| 0.24 | 2.9% |
| 0.48 | 9.0% |
| 0.96 | 13.8% |
| 1.9 | 19.1% |
| 3.9 | 28.1% |
| 7.7 | 42.1% |
| 15 | 58.6% |
| 31 | 78.1% |

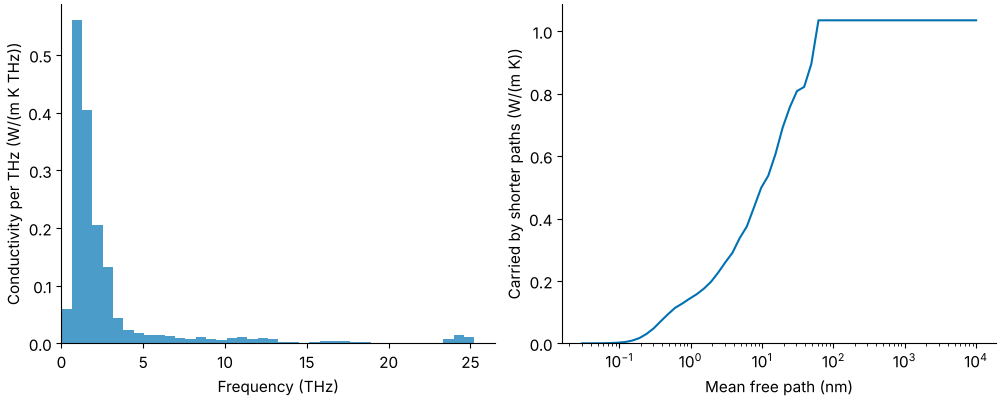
Which phonons of S9 carry the particle part of the conductivity at 300 K, by frequency (left) and accumulated over mean free path (right). Half of it comes from under 1.6 THz, and half from paths shorter than 10 nm.

Walls a distance L apart add a rate of about v/L to each mode. This is the mean conductivity with them, taking the terms between branches as unchanged, beside that of an isotopically pure crystal.

| T (K) | Large crystal | L = 10 nm | L = 30 nm | L = 100 nm | L = 1,000 nm | No isotopes |
| --- | --- | --- | --- | --- | --- | --- |
| 100 | 4.09 | 1.07 | 1.73 | 2.61 | 3.79 | 4.09 |
| 300 | 1.61 | 1.11 | 1.30 | 1.47 | 1.59 | 1.61 |
| 600 | 1.27 | 1.09 | 1.17 | 1.23 | 1.26 | 1.27 |

### Convergence

At 300 K, as means over directions in W/(m K):

| Run | Wave vectors | Range of the constants (Å) | As particles | Between branches | Total |
| --- | --- | --- | --- | --- | --- |
| Main | 192 | 4.82 | 1.035 | 0.576 | 1.611 |
| Coarser mesh | 108 | 4.82 | 0.940 | 0.581 | 1.520 |
| Coarser mesh and shorter range | 108 | 3.95 | 0.899 | 0.581 | 1.480 |

The bar below also uses the test against r²SCAN+rVV10 that was made for the thermal expansion, in which the potential's harmonic forces were 0.95 times DFT's, and its anharmonic ones 0.96 times.

The runs' differences give an error bar on the mean at 300 K. Where the finer mesh gives more, what a mesh misses is taken to go as its spacing. The particle part goes as the harmonic constants to the power 3.5, over the square of the cubic ones, and the coherence roughly as the root of the harmonic ones. Scaling each set to match DFT's forces gives the last two rows.

| Source | Arithmetic | Change (W/(m K)) |
| --- | --- | --- |
| Mesh, carried on to an endless one | (1.611 − 1.520)/(∛(192/108) − 1) | 0.430 |
| Range of the constants | 1.480 − 1.520 | −0.040 |
| The potential against DFT, in the particle part | 1.035 × (0.96²/0.95^3.5 − 1) | 0.106 |
| The potential against DFT, in the coherence | 0.576 × (1/√0.95 − 1) | 0.015 |

The root of the sum of their squares is 0.445 W/(m K).

A finite mesh misses the longest sound waves, and relaxation times treat collisions that keep the crystal momentum as if they resisted the flow. Both tend to make the value too low, and leaving out four-phonon scattering and defects makes it too high.

## The polymorph's values

At 300 K the mean is 1.6 ± 0.4 W/(m K). That bar is the mean's alone, and covers the mesh and the range of the third-order constants, and the potential's difference from DFT. It doesn't cover the harmonic supercell's size, four-phonon scattering, the shift of frequencies with temperature or defects, which may matter more.

At 300 K S9 conducts 1.84, 1.84 and 1.11 W/(m K) along its conventional axes a, b and c. Half of its particle part comes from mean free paths under 10 nm, and grains of 30 nm would bring the mean down to 1.30 W/(m K).

The potential has no spins, so magnetic order, its heat capacity and its coupling to the lattice are left out. In S9 43% of the rms force at 600 K isn't harmonic, so its values at that temperature and above are rough. No separate long-range electric term is added to the phonons, so the splitting of longitudinal from transverse optical modes is missing at Γ and rough near it. The values are for a perfect crystal, and assume that the phase survives at each temperature.


